# Charges and bonding: K2CrPdO5, polymorph S43

The nominal charges in K2CrPdO5 are K +1, Cr +6, Pd +2 and O -2.

It is one ordered structure, in space group P21/m.

Bader's analysis divides space at the surfaces across which the electron density has no gradient, so that each nucleus has a basin. The basins were found in the density of all electrons, rebuilt from the projector-augmented waves, with the weights of Yu and Trinkle in critic2. The smooth valence density was then added up in them, since a grid can't resolve the cusps at the nuclei.

The cell has 36 atoms, and these vectors in Å, which fix the axes x, y and z and all fractional coordinates: a₁ = (0.0000, -5.4407, 0.0000); a₂ = (-7.1805, 0.0000, 0.0132); a₃ = (0.0840, 0.0000, -13.8572). The density is that of r²SCAN+rVV10 in VASP at 600 eV, on a 3×3×2 mesh of k-points, and is tabulated on a grid of 80×108×200 points.

```
       N       E                     dE             d eps       ncg     rms          rms(c)
DAV:   1    -0.400439259133E+03   -0.40044E+03   -0.13899E+01  5520   0.663E+01    0.255E+01
DAV:   2    -0.426416929084E+03   -0.25978E+02   -0.52351E+01  5624   0.175E+02    0.511E+01
DAV:   3    -0.399406997124E+03    0.27010E+02   -0.30663E+01  5360   0.133E+02    0.178E+01
DAV:   4    -0.395236672733E+03    0.41703E+01   -0.75840E+00  5880   0.363E+01    0.955E+00
DAV:   5    -0.394427070866E+03    0.80960E+00   -0.22188E+00  6040   0.118E+01    0.759E+00
DAV:   6    -0.393763746354E+03    0.66332E+00   -0.86764E-01  5992   0.101E+01    0.496E+00
DAV:   7    -0.393604880267E+03    0.15887E+00   -0.27261E-01  6024   0.388E+00    0.409E+00
DAV:   8    -0.393580549422E+03    0.24331E-01   -0.39435E-02  6016   0.187E+00    0.381E+00
DAV:   9    -0.393538414396E+03    0.42135E-01   -0.16870E-02  5840   0.124E+00    0.315E+00
DAV:  10    -0.393371249562E+03    0.16716E+00   -0.19129E-01  5560   0.784E+00    0.173E+00
DAV:  11    -0.393379629032E+03   -0.83795E-02   -0.12272E-01  5792   0.170E+00    0.807E-01
DAV:  12    -0.393379013694E+03    0.61534E-03   -0.72449E-03  6080   0.587E-01    0.526E-01
DAV:  13    -0.393378839187E+03    0.17451E-03   -0.12014E-03  5432   0.258E-01    0.431E-01
DAV:  14    -0.393378464007E+03    0.37518E-03   -0.62421E-04  5656   0.281E-01    0.229E-01
DAV:  15    -0.393378373413E+03    0.90594E-04   -0.42153E-04  4792   0.171E-01    0.152E-01
DAV:  16    -0.393378370825E+03    0.25884E-05   -0.69376E-05  3168   0.635E-02
   1 F= -.39337837E+03 E0= -.39337837E+03  d E =-.729966E-56
```

This is critic2's table, with the atoms in order of atomic number. Volumes are in bohr³, each of 0.14818 Å³. The last column has the valence electrons in each basin, and the columns cp, ncp and mult, which label the sites, aren't used. Nor are Pop and Lap, the sums of the whole density and its Laplacian, which the cusps spoil.

```
* Integrated atomic properties
# Integrable properties 1 to 4
# Id   cp   ncp   Name  Z   mult     Volume            Pop             Lap          electrons
  1    1    1      O    8   --   1.16753194E+02  9.11079580E+00  1.14113220E-01  6.97766964E+00
  2    2    1      O    8   --   1.16753194E+02  9.11079580E+00  1.14113220E-01  6.97766964E+00
  3    3    2      O    8   --   1.07327109E+02  8.97501253E+00 -1.46202063E-01  6.95934937E+00
  4    4    2      O    8   --   1.07327109E+02  8.97501253E+00 -1.46202063E-01  6.95934937E+00
  5    5    3      O    8   --   1.17934255E+02  8.91886057E+00  2.04710442E-01  6.92518832E+00
  6    6    3      O    8   --   1.17934255E+02  8.91886057E+00  2.04710442E-01  6.92518832E+00
  7    7    4      O    8   --   1.06158824E+02  8.94729467E+00  3.08095218E-01  6.95892521E+00
  8    8    4      O    8   --   1.06158824E+02  8.94729467E+00  3.08095218E-01  6.95892521E+00
  9    9    5      O    8   --   8.89877763E+01  8.96762157E+00  6.74105424E-02  6.95294006E+00
  10   10   5      O    8   --   8.89877763E+01  8.96762157E+00  6.74105424E-02  6.95294006E+00
  11   11   5      O    8   --   8.89877763E+01  8.96762157E+00  6.74105424E-02  6.95294006E+00
  12   12   5      O    8   --   8.89877763E+01  8.96762157E+00  6.74105424E-02  6.95294006E+00
  13   13   6      O    8   --   9.62967290E+01  9.05290925E+00 -6.92778536E-02  6.95573436E+00
  14   14   7      O    8   --   9.70939716E+01  8.94983028E+00  4.76701404E-02  6.95106727E+00
  15   15   7      O    8   --   9.70939716E+01  8.94983028E+00  4.76701404E-02  6.95106727E+00
  16   16   6      O    8   --   9.62967290E+01  9.05290925E+00 -6.92778538E-02  6.95573436E+00
  17   17   7      O    8   --   9.70939716E+01  8.94983028E+00  4.76701404E-02  6.95106727E+00
  18   18   6      O    8   --   9.62967290E+01  9.05290925E+00 -6.92778539E-02  6.95573436E+00
  19   19   6      O    8   --   9.62967290E+01  9.05290925E+00 -6.92778535E-02  6.95573436E+00
  20   20   7      O    8   --   9.70939716E+01  8.94983028E+00  4.76701404E-02  6.95106727E+00
  21   21   8      K    19  --   1.21153540E+02  1.82521662E+01 -3.76654439E-01  8.13633350E+00
  22   22   9      K    19  --   1.26244000E+02  1.80937909E+01 -5.61984884E-01  8.13300997E+00
  23   23   9      K    19  --   1.26244000E+02  1.80937909E+01 -5.61984884E-01  8.13300997E+00
  24   24   8      K    19  --   1.21153540E+02  1.82521662E+01 -3.76654439E-01  8.13633350E+00
  25   25   10     K    19  --   1.22429882E+02  1.81423119E+01  2.84427935E-01  8.13552990E+00
  26   26   10     K    19  --   1.22429882E+02  1.81423119E+01  2.84427935E-01  8.13552990E+00
  27   27   11     K    19  --   1.20930439E+02  1.83978936E+01 -4.07930666E-01  8.14873459E+00
  28   28   11     K    19  --   1.20930439E+02  1.83978936E+01 -4.07930666E-01  8.14873459E+00
  29   29   12     Cr   24  --   4.97878545E+01  2.11924342E+01 -3.48883948E-02  1.19141006E+01
  30   30   13     Cr   24  --   5.00459258E+01  2.28877827E+01 -1.03576663E-01  1.18862456E+01
  31   31   13     Cr   24  --   5.00459258E+01  2.28877827E+01 -1.03576662E-01  1.18862456E+01
  32   32   12     Cr   24  --   4.97878545E+01  2.11924342E+01 -3.48883948E-02  1.19141006E+01
  33   33   14     Pd   46  --   1.08186787E+02  4.38689444E+01 -2.71626274E-02  1.70463985E+01
  34   34   14     Pd   46  --   1.08186787E+02  4.38689444E+01 -2.71626274E-02  1.70463985E+01
  35   35   15     Pd   46  --   1.14891360E+02  4.93681776E+01  6.55447261E-01  1.70590283E+01
  36   36   15     Pd   46  --   1.14891360E+02  4.93681776E+01  6.55447262E-01  1.70590283E+01
------------------------------------------------------------------------------------------------
  Sum                            3.65320025E+03  6.00192375E+02 -2.48996379E-11  3.19999994E+02
```

critic2 took 4.8 s, reading the grids included, with 16 threads (AMD EPYC).

The basins hold 319.999 of the cell's 320 valence electrons, and fill 541.35 of its 541.35 Å³. An atom's charge is the valence count that the calculation gives it, less the electrons N in its basin. Its radius is that of a sphere of the basin's volume.

| Site | Atoms | Fractional position | Valence | N | Charge (e) | Volume (Å³) | Radius (Å) |
| --- | --- | --- | --- | --- | --- | --- | --- |
| K1 | 2 | 0.250 0.060 0.155 | 9 | 8.136 | +0.864 | 17.95 | 1.62 |
| K2 | 2 | 0.750 0.017 0.303 | 9 | 8.133 | +0.867 | 18.71 | 1.65 |
| K3 | 2 | 0.250 0.283 0.426 | 9 | 8.136 | +0.864 | 18.14 | 1.63 |
| K4 | 2 | 0.250 0.644 0.925 | 9 | 8.149 | +0.851 | 17.92 | 1.62 |
| Cr1 | 2 | 0.750 0.781 0.093 | 14 | 11.914 | +2.086 | 7.38 | 1.21 |
| Cr2 | 2 | 0.250 0.770 0.414 | 14 | 11.886 | +2.114 | 7.42 | 1.21 |
| Pd1 | 2 | 0.750 0.476 0.795 | 18 | 17.046 | +0.954 | 16.03 | 1.56 |
| Pd2 | 2 | 0.750 0.493 0.320 | 18 | 17.059 | +0.941 | 17.03 | 1.60 |
| O1 | 2 | 0.250 0.991 0.909 | 6 | 6.978 | -0.978 | 17.30 | 1.60 |
| O2 | 2 | 0.250 0.940 0.335 | 6 | 6.959 | -0.959 | 15.90 | 1.56 |
| O3 | 2 | 0.250 0.859 0.522 | 6 | 6.925 | -0.925 | 17.48 | 1.61 |
| O4 | 2 | 0.250 0.309 0.017 | 6 | 6.959 | -0.959 | 15.73 | 1.55 |
| O5 | 4 | 0.999 0.348 0.250 | 6 | 6.953 | -0.953 | 13.19 | 1.47 |
| O6 | 4 | 0.499 0.360 0.599 | 6 | 6.956 | -0.956 | 14.27 | 1.50 |
| O7 | 4 | 0.002 0.292 0.850 | 6 | 6.951 | -0.951 | 14.39 | 1.51 |

For an error bar the charges were found again in r²SCAN with lighter settings: 500 eV, a 2×2×1 mesh, a grid of 72×90×180 points and no rVV10.

```
* Integrated atomic properties
# Integrable properties 1 to 4
# Id   cp   ncp   Name  Z   mult     Volume            Pop             Lap          electrons
  1    1    1      O    8   --   1.16691273E+02  8.98114804E+00  6.58205488E-01  6.97542674E+00
  2    2    1      O    8   --   1.16691273E+02  8.98114804E+00  6.58205488E-01  6.97542674E+00
  3    3    2      O    8   --   1.07205902E+02  8.91139754E+00 -6.24553526E-02  6.95532170E+00
  4    4    2      O    8   --   1.07205902E+02  8.91139754E+00 -6.24553526E-02  6.95532170E+00
  5    5    3      O    8   --   1.18014704E+02  8.98063148E+00 -7.23650536E-04  6.92180858E+00
  6    6    3      O    8   --   1.18014704E+02  8.98063148E+00 -7.23650534E-04  6.92180858E+00
  7    7    4      O    8   --   1.06443559E+02  9.11825246E+00  3.53307573E-01  6.95608783E+00
  8    8    4      O    8   --   1.06443559E+02  9.11825246E+00  3.53307573E-01  6.95608783E+00
  9    9    5      O    8   --   8.89923103E+01  9.01640108E+00 -7.68458959E-02  6.95262803E+00
  10   10   5      O    8   --   8.89923103E+01  9.01640108E+00 -7.68458958E-02  6.95262803E+00
  11   11   5      O    8   --   8.89923103E+01  9.01640108E+00 -7.68458959E-02  6.95262803E+00
  12   12   5      O    8   --   8.89923103E+01  9.01640108E+00 -7.68458959E-02  6.95262803E+00
  13   13   6      O    8   --   9.63013974E+01  8.94093352E+00  8.00923198E-03  6.95265103E+00
  14   14   7      O    8   --   9.71492135E+01  9.01928375E+00 -2.76379106E-01  6.94861780E+00
  15   15   7      O    8   --   9.71492135E+01  9.01928375E+00 -2.76379106E-01  6.94861780E+00
  16   16   6      O    8   --   9.63013974E+01  8.94093352E+00  8.00923177E-03  6.95265103E+00
  17   17   7      O    8   --   9.71492135E+01  9.01928375E+00 -2.76379106E-01  6.94861780E+00
  18   18   6      O    8   --   9.63013974E+01  8.94093352E+00  8.00923171E-03  6.95265103E+00
  19   19   6      O    8   --   9.63013974E+01  8.94093352E+00  8.00923201E-03  6.95265103E+00
  20   20   7      O    8   --   9.71492135E+01  9.01928375E+00 -2.76379106E-01  6.94861780E+00
  21   21   8      K    19  --   1.20960809E+02  1.82182420E+01  2.96642214E-01  8.13475880E+00
  22   22   9      K    19  --   1.26075296E+02  1.72974327E+01  3.08690768E-01  8.13103153E+00
  23   23   9      K    19  --   1.26075296E+02  1.72974327E+01  3.08690768E-01  8.13103153E+00
  24   24   8      K    19  --   1.20960809E+02  1.82182420E+01  2.96642214E-01  8.13475880E+00
  25   25   10     K    19  --   1.22337763E+02  1.73635096E+01 -2.59891956E-02  8.13399255E+00
  26   26   10     K    19  --   1.22337763E+02  1.73635096E+01 -2.59891956E-02  8.13399255E+00
  27   27   11     K    19  --   1.20815395E+02  1.82247123E+01 -6.07007761E-01  8.14682040E+00
  28   28   11     K    19  --   1.20815395E+02  1.82247123E+01 -6.07007761E-01  8.14682040E+00
  29   29   12     Cr   24  --   4.99182645E+01  2.19156717E+01 -2.86968661E-01  1.19303810E+01
  30   30   13     Cr   24  --   5.03587449E+01  2.10195571E+01 -3.03403818E-02  1.19049518E+01
  31   31   13     Cr   24  --   5.03587449E+01  2.10195571E+01 -3.03403820E-02  1.19049518E+01
  32   32   12     Cr   24  --   4.99182645E+01  2.19156717E+01 -2.86968661E-01  1.19303810E+01
  33   33   14     Pd   46  --   1.08069168E+02  5.96541056E+01  8.44559580E-02  1.70484446E+01
  34   34   14     Pd   46  --   1.08069168E+02  5.96541056E+01  8.44559584E-02  1.70484446E+01
  35   35   15     Pd   46  --   1.14823402E+02  4.31578318E+01  2.61454170E-03  1.70531720E+01
  36   36   15     Pd   46  --   1.14823402E+02  4.31578318E+01  2.61454223E-03  1.70531720E+01
------------------------------------------------------------------------------------------------
  Sum                            3.65320025E+03  6.13591458E+02 -7.27497750E-12  3.19999983E+02
```

critic2 took 2.5 s, reading the grids included, with 16 threads (AMD EPYC).

Then they were found with those settings in the hybrid HSE06.

```
       N       E                     dE             d eps       ncg     rms          rms(c)
DAV:   1    -0.291205044440E+03   -0.29121E+03   -0.45250E+00  2460   0.270E+01    0.723E+00
DAV:   2    -0.290753373622E+03    0.45167E+00   -0.12506E+00  2752   0.198E+01    0.371E+00
DAV:   3    -0.290851571652E+03   -0.98198E-01   -0.30255E-01  2836   0.403E+00    0.320E+00
DAV:   4    -0.290811557507E+03    0.40014E-01   -0.13527E-01  2388   0.574E+00    0.208E+00
DAV:   5    -0.290814843583E+03   -0.32861E-02   -0.43229E-02  2412   0.207E+00    0.145E+00
DAV:   6    -0.290813045922E+03    0.17977E-02   -0.88007E-03  1776   0.150E+00    0.109E+00
DAV:   7    -0.290811222887E+03    0.18230E-02   -0.49540E-03  1456   0.109E+00    0.801E-01
DAV:   8    -0.290810879667E+03    0.34322E-03   -0.16089E-03   920   0.480E-01    0.605E-01
DAV:   9    -0.290810459611E+03    0.42006E-03   -0.10205E-03   844   0.590E-01    0.446E-01
DAV:  10    -0.290810409170E+03    0.50441E-04   -0.16304E-03   836   0.290E-01    0.325E-01
DAV:  11    -0.290810375908E+03    0.33262E-04   -0.72705E-04   760   0.393E-01    0.243E-01
DAV:  12    -0.290810386544E+03   -0.10636E-04   -0.67582E-04   760   0.250E-01    0.179E-01
DAV:  13    -0.290810412111E+03   -0.25568E-04   -0.52450E-04   760   0.332E-01    0.133E-01
DAV:  14    -0.290810448625E+03   -0.36513E-04   -0.50590E-04   748   0.210E-01
   1 F= -.29081045E+03 E0= -.29081045E+03  d E =-.176226E-60
```

```
* Integrated atomic properties
# Integrable properties 1 to 4
# Id   cp   ncp   Name  Z   mult     Volume            Pop             Lap          electrons
  1    1    1      O    8   --   1.16385218E+02  8.98059462E+00  6.60062853E-01  6.97511719E+00
  2    2    1      O    8   --   1.16385197E+02  8.98059460E+00  6.60063641E-01  6.97511686E+00
  3    3    2      O    8   --   1.07009935E+02  8.91408993E+00 -5.80187302E-02  6.95828750E+00
  4    4    2      O    8   --   1.07009936E+02  8.91408967E+00 -5.80188255E-02  6.95828750E+00
  5    5    3      O    8   --   1.17913275E+02  8.98158999E+00  4.93987301E-03  6.92309518E+00
  6    6    3      O    8   --   1.17913307E+02  8.98159035E+00  4.93899078E-03  6.92309589E+00
  7    7    4      O    8   --   1.06199539E+02  9.11619744E+00  3.61580831E-01  6.95455837E+00
  8    8    4      O    8   --   1.06199518E+02  9.11619719E+00  3.61581472E-01  6.95455781E+00
  9    9    5      O    8   --   8.95869575E+01  9.05376393E+00 -1.28072138E-01  6.98836885E+00
  10   10   5      O    8   --   8.95869579E+01  9.05376392E+00 -1.28072250E-01  6.98836877E+00
  11   11   5      O    8   --   8.95869580E+01  9.05376362E+00 -1.28072521E-01  6.98836878E+00
  12   12   5      O    8   --   8.95869601E+01  9.05376368E+00 -1.28073081E-01  6.98836898E+00
  13   13   6      O    8   --   9.63278551E+01  8.94883345E+00  2.51022451E-02  6.96039478E+00
  14   14   7      O    8   --   9.70527299E+01  9.02132663E+00 -2.46088960E-01  6.95113942E+00
  15   15   7      O    8   --   9.70527277E+01  9.02132678E+00 -2.46087864E-01  6.95113927E+00
  16   16   6      O    8   --   9.63278502E+01  8.94883356E+00  2.51015785E-02  6.96039463E+00
  17   17   7      O    8   --   9.70527273E+01  9.02132676E+00 -2.46088268E-01  6.95113935E+00
  18   18   6      O    8   --   9.63278483E+01  8.94883354E+00  2.51016962E-02  6.96039457E+00
  19   19   6      O    8   --   9.63278541E+01  8.94883347E+00  2.51025410E-02  6.96039479E+00
  20   20   7      O    8   --   9.70527258E+01  9.02132658E+00 -2.46088763E-01  6.95113939E+00
  21   21   8      K    19  --   1.20976562E+02  1.82148092E+01  4.29991728E-01  8.13180593E+00
  22   22   9      K    19  --   1.26182269E+02  1.72937225E+01  2.86896762E-01  8.12764766E+00
  23   23   9      K    19  --   1.26182280E+02  1.72937218E+01  2.86896512E-01  8.12764803E+00
  24   24   8      K    19  --   1.20976574E+02  1.82148108E+01  4.29995937E-01  8.13180622E+00
  25   25   10     K    19  --   1.22412644E+02  1.73595213E+01 -1.31451021E-02  8.13011971E+00
  26   26   10     K    19  --   1.22412657E+02  1.73595231E+01 -1.31444365E-02  8.13012009E+00
  27   27   11     K    19  --   1.20925660E+02  1.82201646E+01 -6.43165943E-01  8.14304239E+00
  28   28   11     K    19  --   1.20925662E+02  1.82201633E+01 -6.43167949E-01  8.14304229E+00
  29   29   12     Cr   24  --   4.99061518E+01  2.18646355E+01 -2.83295391E-01  1.18797017E+01
  30   30   13     Cr   24  --   5.03532993E+01  2.09691323E+01 -1.55758095E-02  1.18556508E+01
  31   31   13     Cr   24  --   5.03533015E+01  2.09691326E+01 -1.55750464E-02  1.18556509E+01
  32   32   12     Cr   24  --   4.99061519E+01  2.18646354E+01 -2.83295711E-01  1.18797018E+01
  33   33   14     Pd   46  --   1.07900990E+02  5.96660064E+01 -1.79146672E-02  1.70594553E+01
  34   34   14     Pd   46  --   1.07900977E+02  5.96660056E+01 -1.79122647E-02  1.70594551E+01
  35   35   15     Pd   46  --   1.14499487E+02  4.31677362E+01 -1.42422209E-02  1.70617035E+01
  36   36   15     Pd   46  --   1.14499503E+02  4.31677352E+01 -1.42407170E-02  1.70617037E+01
------------------------------------------------------------------------------------------------
  Sum                            3.65320025E+03  6.13592096E+02 -8.52830133E-12  3.19999983E+02
```

The error bar is the root of the sum of the squares of the two changes in each element's mean. It covers the settings and the choice between these two functionals, and not the choice of how to divide space.

| Element | First run (e) | Lighter settings (e) | HSE06 (e) | ± |
| --- | --- | --- | --- | --- |
| K | +0.862 | +0.863 | +0.867 | 0.004 |
| Cr | +2.100 | +2.082 | +2.132 | 0.053 |
| Pd | +0.947 | +0.949 | +0.939 | 0.010 |
| O | -0.954 | -0.952 | -0.961 | 0.010 |

Hirshfeld's rule divides space otherwise. It shares the density at each point among the atoms in proportion to their free, neutral densities, and usually gives smaller charges. Here it was applied to the smooth valence density of the first run.

```
* Integrated atomic properties
# Integrable properties 1 to 4
# Id   cp   ncp   Name  Z   mult     Volume            Pop             Lap          electrons
  1    1    1      O    8   --   7.14242172E+01  8.46986990E+00 -1.65494588E+00  6.34020706E+00
  2    2    1      O    8   --   7.14242172E+01  8.46986990E+00 -1.65494588E+00  6.34020706E+00
  3    3    2      O    8   --   7.05775122E+01  8.36428773E+00 -1.57219770E+00  6.35194009E+00
  4    4    2      O    8   --   7.05775122E+01  8.36428773E+00 -1.57219770E+00  6.35194009E+00
  5    5    3      O    8   --   7.39651064E+01  8.31653254E+00 -1.53220976E+00  6.32621085E+00
  6    6    3      O    8   --   7.39651064E+01  8.31653254E+00 -1.53220976E+00  6.32621085E+00
  7    7    4      O    8   --   6.98108639E+01  8.33573398E+00 -1.57120442E+00  6.35077804E+00
  8    8    4      O    8   --   6.98108639E+01  8.33573398E+00 -1.57120442E+00  6.35077804E+00
  9    9    5      O    8   --   6.34751572E+01  8.40251651E+00 -1.47825540E+00  6.38719646E+00
  10   10   5      O    8   --   6.34751572E+01  8.40251651E+00 -1.47825540E+00  6.38719646E+00
  11   11   5      O    8   --   6.34751572E+01  8.40251651E+00 -1.47825540E+00  6.38719646E+00
  12   12   5      O    8   --   6.34751572E+01  8.40251651E+00 -1.47825540E+00  6.38719646E+00
  13   13   6      O    8   --   6.38865632E+01  8.43014239E+00 -1.54429237E+00  6.33567038E+00
  14   14   7      O    8   --   6.35605790E+01  8.31738094E+00 -1.57230240E+00  6.32151592E+00
  15   15   7      O    8   --   6.35605790E+01  8.31738094E+00 -1.57230240E+00  6.32151592E+00
  16   16   6      O    8   --   6.38865632E+01  8.43014239E+00 -1.54429237E+00  6.33567038E+00
  17   17   7      O    8   --   6.35605790E+01  8.31738094E+00 -1.57230240E+00  6.32151592E+00
  18   18   6      O    8   --   6.38865632E+01  8.43014239E+00 -1.54429237E+00  6.33567038E+00
  19   19   6      O    8   --   6.38865632E+01  8.43014239E+00 -1.54429237E+00  6.33567038E+00
  20   20   7      O    8   --   6.35605790E+01  8.31738094E+00 -1.57230240E+00  6.32151592E+00
  21   21   8      K    19  --   1.66219604E+02  1.88462106E+01  2.03466855E+00  8.72908166E+00
  22   22   9      K    19  --   1.70151314E+02  1.86836412E+01  2.01815025E+00  8.72152489E+00
  23   23   9      K    19  --   1.70151314E+02  1.86836412E+01  2.01815025E+00  8.72152489E+00
  24   24   8      K    19  --   1.66219604E+02  1.88462106E+01  2.03466855E+00  8.72908166E+00
  25   25   10     K    19  --   1.68777022E+02  1.87748691E+01  2.18312290E+00  8.76625362E+00
  26   26   10     K    19  --   1.68777022E+02  1.87748691E+01  2.18312290E+00  8.76625362E+00
  27   27   11     K    19  --   1.64394476E+02  1.90076796E+01  2.08639815E+00  8.75697353E+00
  28   28   11     K    19  --   1.64394476E+02  1.90076796E+01  2.08639815E+00  8.75697353E+00
  29   29   12     Cr   24  --   1.23466546E+02  2.26263632E+01  2.94578496E+00  1.33348170E+01
  30   30   13     Cr   24  --   1.26007948E+02  2.43400103E+01  2.99748959E+00  1.33258365E+01
  31   31   13     Cr   24  --   1.26007948E+02  2.43400103E+01  2.99748959E+00  1.33258365E+01
  32   32   12     Cr   24  --   1.23466546E+02  2.26263632E+01  2.94578496E+00  1.33348170E+01
  33   33   14     Pd   46  --   1.18237417E+02  4.42676231E+01  6.36903991E-01  1.74492882E+01
  34   34   14     Pd   46  --   1.18237417E+02  4.42676231E+01  6.36903991E-01  1.74492882E+01
  35   35   15     Pd   46  --   1.21723498E+02  4.97632866E+01  6.17739687E-01  1.74583199E+01
  36   36   15     Pd   46  --   1.21723498E+02  4.97632866E+01  6.17739686E-01  1.74583199E+01
------------------------------------------------------------------------------------------------
  Sum                            3.65320025E+03  6.00192375E+02 -2.58457145E-10  3.19999994E+02
```

critic2 took 18.1 s, reading the grids included, with 16 threads (AMD EPYC).

| Element | Valence | Mean N | Hirshfeld charge (e) | Bader charge (e) |
| --- | --- | --- | --- | --- |
| K | 9 | 8.743 | +0.257 | +0.862 |
| Cr | 14 | 13.330 | +0.670 | +2.100 |
| Pd | 18 | 17.454 | +0.546 | +0.947 |
| O | 6 | 6.346 | -0.346 | -0.954 |

The nominal charges are oxidation states that were assumed with the composition, and not calculated, so they need not be this structure's. Against them the mean Bader charges are K +0.86 for +1 (86%), Cr +2.10 for +6 (35%), Pd +0.95 for +2 (47%) and O -0.95 for -2 (48%).

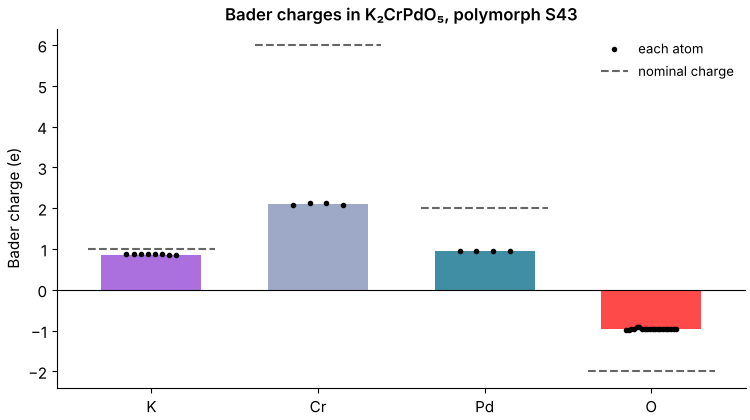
The Bader charge of each atom (dots) and each element's mean (bars), with the assumed nominal charges (dashed).

Neighbours are pairs with no third atom in the sphere that they span, and within 1.2 times either atom's nearest distance, with each distance scaled by the two covalent radii. A contact with under a fifth of the density of the densest one between the same elements is left out, as is one whose line dips twice. Along each pair's straight line the density of all electrons was interpolated, and its least value found. That lies close to the bond critical point of an unbent bond. It is low where closed shells touch, and higher where electrons are shared. Its place divides the distance into two radii.

| Pair | Distance (Å) | In the cell | Least density (e/Å³) | First radius (Å) | Second radius (Å) |
| --- | --- | --- | --- | --- | --- |
| Cr2–O3 | 1.630 | 2 | 1.678 | 0.83 | 0.80 |
| Cr1–O1 | 1.638 | 2 | 1.643 | 0.84 | 0.80 |
| Cr1–O4 | 1.641 | 2 | 1.630 | 0.85 | 0.79 |
| Cr2–O2 | 1.641 | 2 | 1.628 | 0.84 | 0.80 |
| Cr1–O7 | 1.653 | 4 | 1.522 | 0.84 | 0.81 |
| Cr2–O6 | 1.661 | 4 | 1.499 | 0.85 | 0.81 |
| Pd1–O5 | 1.963 | 4 | 0.870 | 1.02 | 0.94 |
| Pd2–O5 | 1.964 | 4 | 0.867 | 1.02 | 0.94 |
| Pd2–O6 | 2.048 | 4 | 0.616 | 1.06 | 0.98 |
| Pd1–O7 | 2.055 | 4 | 0.601 | 1.07 | 0.99 |
| K4–O1 | 2.503 | 2 | 0.178 | 1.30 | 1.20 |
| K2–O3 | 2.574 | 2 | 0.149 | 1.31 | 1.26 |
| K1–O4 | 2.631 | 2 | 0.137 | 1.34 | 1.29 |
| K1–O2 | 2.649 | 2 | 0.129 | 1.35 | 1.30 |
| K4–O4 | 2.732 | 2 | 0.121 | 1.39 | 1.34 |
| K3–O2 | 2.750 | 2 | 0.105 | 1.40 | 1.35 |
| K4–O5 | 2.778 | 4 | 0.110 | 1.39 | 1.39 |
| K1–O5 | 2.796 | 4 | 0.095 | 1.43 | 1.37 |
| K3–O6 | 2.812 | 4 | 0.092 | 1.43 | 1.38 |
| K3–O5 | 2.837 | 4 | 0.097 | 1.42 | 1.42 |
| K2–O5 | 2.840 | 4 | 0.086 | 1.45 | 1.39 |
| K4–O4 | 2.856 | 4 | 0.084 | 1.46 | 1.40 |
| K3–O6 | 2.926 | 4 | 0.072 | 1.49 | 1.43 |
| K4–Cr1 | 3.060 | 2 | 0.080 | 1.53 | 1.53 |
| K2–Cr1 | 3.361 | 2 | 0.052 | 1.61 | 1.75 |
| K1–Pd1 | 3.396 | 2 | 0.057 | 1.56 | 1.83 |
| K2–Pd2 | 3.427 | 2 | 0.054 | 1.58 | 1.85 |
| K3–Pd2 | 3.444 | 4 | 0.053 | 1.58 | 1.86 |
| K2–Pd2 | 3.769 | 2 | 0.027 | 1.73 | 2.04 |
| K1–K2 | 3.423 | 4 | 0.025 | 1.71 | 1.71 |
| K1–K4 | 3.631 | 4 | 0.022 | 1.82 | 1.82 |
| K2–K3 | 3.725 | 4 | 0.019 | 1.86 | 1.86 |

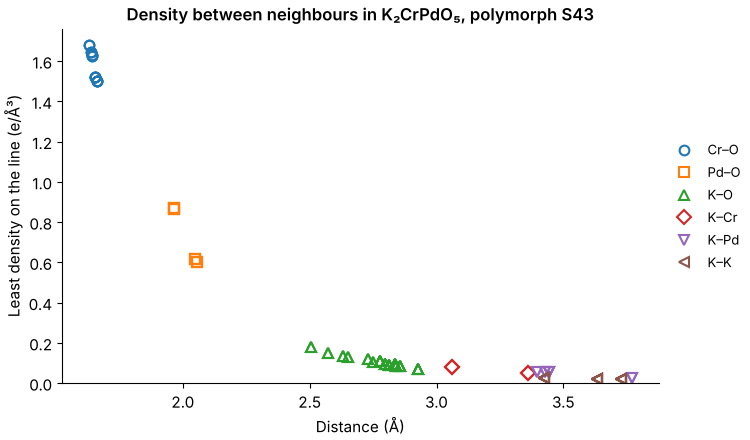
The least electron density on the straight line between each pair of neighbours, against their distance.

This is the density in e/Å³ along the densest contact of each pair of elements, against the share of the way from the first atom to the second.

| Share | Cr–O, 1.63 Å | Pd–O, 1.96 Å | K–O, 2.50 Å | K–Cr, 3.06 Å | K–Pd, 3.40 Å | K–K, 3.42 Å |
| --- | --- | --- | --- | --- | --- | --- |
| 0.15 | 25.3 | 33.5 | 5.56 | 4.23 | 3.74 | 3.71 |
| 0.20 | 15.6 | 14.4 | 3.82 | 2.74 | 2.07 | 2.04 |
| 0.25 | 11.3 | 9.4 | 2.57 | 1.43 | 0.925 | 0.906 |
| 0.30 | 7.22 | 5.46 | 1.5 | 0.673 | 0.383 | 0.373 |
| 0.35 | 4.38 | 2.98 | 0.81 | 0.311 | 0.161 | 0.151 |
| 0.40 | 2.76 | 1.69 | 0.434 | 0.154 | 0.0796 | 0.0649 |
| 0.45 | 1.97 | 1.11 | 0.249 | 0.0939 | 0.0579 | 0.0333 |
| 0.50 | 1.69 | 0.891 | 0.181 | 0.0798 | 0.0643 | 0.0255 |
| 0.55 | 1.75 | 0.894 | 0.194 | 0.0915 | 0.092 | 0.0332 |
| 0.60 | 2.06 | 1.07 | 0.283 | 0.125 | 0.152 | 0.0649 |
| 0.65 | 2.61 | 1.45 | 0.48 | 0.201 | 0.278 | 0.151 |
| 0.70 | 3.44 | 2.07 | 0.873 | 0.414 | 0.589 | 0.373 |
| 0.75 | 4.55 | 3.02 | 1.62 | 1.12 | 1.46 | 0.906 |
| 0.80 | 5.88 | 4.36 | 2.94 | 3.36 | 3.99 | 2.04 |
| 0.85 | 8.1 | 6.05 | 5 | 9.48 | 10.3 | 3.71 |

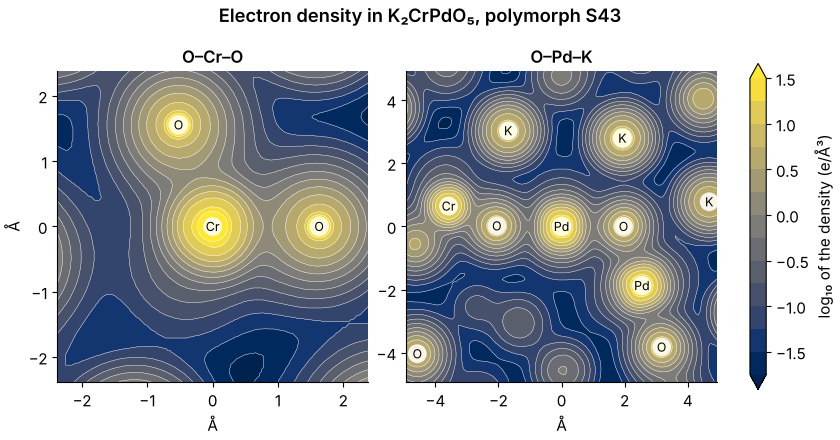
The density of all electrons in planes through O–Cr–O and O–Pd–K, with contours a quarter of a decade apart. Atoms within 0.35 Å of a plane are labelled.

The electron localisation function, ELF, is near 1 where electrons pair, 0.5 in a uniform gas, and near 0 between closed shells. It was found from the smooth valence orbitals on a grid of 36×48×84 points, so it is only qualitative near a nucleus, and means nothing inside the cores. These are its values along the same lines.

| Share | Cr–O | Pd–O | K–O | K–Cr | K–Pd | K–K |
| --- | --- | --- | --- | --- | --- | --- |
| 0.25 | 0.67 | 0.57 | 0.87 | 0.87 | 0.84 | 0.85 |
| 0.30 | 0.64 | 0.50 | 0.86 | 0.79 | 0.66 | 0.73 |
| 0.35 | 0.54 | 0.38 | 0.78 | 0.52 | 0.25 | 0.42 |
| 0.40 | 0.40 | 0.26 | 0.48 | 0.15 | 0.04 | 0.10 |
| 0.45 | 0.30 | 0.19 | 0.16 | 0.04 | 0.02 | 0.01 |
| 0.50 | 0.34 | 0.21 | 0.04 | 0.03 | 0.04 | 0.01 |
| 0.55 | 0.49 | 0.38 | 0.08 | 0.04 | 0.08 | 0.01 |
| 0.60 | 0.66 | 0.61 | 0.31 | 0.05 | 0.14 | 0.10 |
| 0.65 | 0.76 | 0.77 | 0.64 | 0.05 | 0.21 | 0.43 |
| 0.70 | 0.77 | 0.81 | 0.81 | 0.11 | 0.32 | 0.73 |
| 0.75 | 0.72 | 0.78 | 0.85 | 0.35 | 0.49 | 0.85 |

| Pair | Mean ELF where the density is least |
| --- | --- |
| Cr–O | 0.33 |
| Pd–O | 0.20 |
| K–O | 0.03 |
| K–Cr | 0.03 |
| K–Pd | 0.02 |
| K–K | 0.01 |

Its maxima above 0.6 that lie over 0.45 Å from every nucleus mark bonding pairs, lone pairs, or the closed outer shell of an anion or a cation. One this close to a heavy atom can lie inside its core. In a void with almost no density the function is unreliable. Those over 0.5 Å beyond the nearest atom's covalent radius aren't listed. This is the highest beside each site.

| Nearest site | ELF | Fractional position | Distance (Å) | Next nearest | Its distance (Å) |
| --- | --- | --- | --- | --- | --- |
| O5 | 0.90 | 0.556 0.333 0.214 | 0.58 | Pd2 | 2.13 |
| K4 | 0.88 | 0.778 0.292 0.107 | 0.66 | O1 | 2.05 |
| K2 | 0.88 | 0.250 0.896 0.679 | 0.68 | O3 | 2.18 |
| K1 | 0.88 | 0.861 0.938 0.821 | 0.69 | O5 | 2.39 |
| K3 | 0.88 | 0.750 0.750 0.619 | 0.66 | O2 | 2.31 |
| O6 | 0.86 | 0.056 0.354 0.560 | 0.62 | Cr2 | 1.92 |
| O3 | 0.86 | 0.806 0.083 0.452 | 0.62 | K2 | 2.14 |
| O1 | 0.86 | 0.333 0.938 0.917 | 0.61 | Cr1 | 2.08 |
| O2 | 0.86 | 0.778 0.979 0.667 | 0.60 | Cr2 | 2.13 |
| O4 | 0.86 | 0.806 0.729 0.952 | 0.59 | Cr1 | 2.00 |
| O7 | 0.86 | 0.444 0.771 0.167 | 0.59 | Cr1 | 1.95 |
| Cr2 | 0.78 | 0.250 0.750 0.381 | 0.47 | O2 | 1.51 |
| Cr1 | 0.77 | 0.750 0.708 0.095 | 0.52 | O7 | 1.55 |
| Pd2 | 0.73 | 0.250 0.542 0.714 | 0.53 | O5 | 1.65 |
| Pd1 | 0.73 | 0.750 0.542 0.774 | 0.56 | O5 | 1.61 |

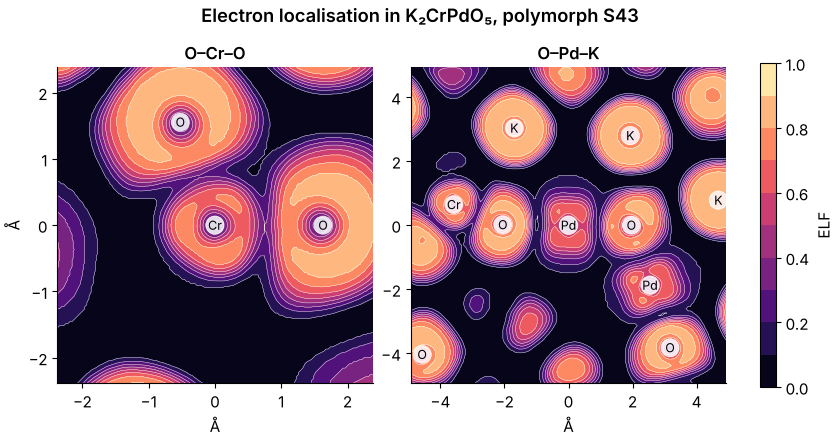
The electron localisation function of the valence electrons in planes through O–Cr–O and O–Pd–K. Atoms within 0.35 Å of a plane are labelled, and values inside their cores mean nothing. Any specks or ragged edges where the density is low are numerical noise.

VASP averages an electron's electrostatic energy in the smooth density over a small sphere round each nucleus. Between atoms of one element, a lower energy tends to bind the core electrons more tightly. It isn't a core level, which also feels exchange and correlation, and the true shape of the atom's own shells inside its sphere. So calculated core levels can split by more or less. These are VASP's values in eV, with the atoms in order of atomic number.

```
 average (electrostatic) potential at core
       1-120.9329       2-120.9329       3-120.6944       4-120.6944       5-120.7004
       6-120.7004       7-120.8494       8-120.8494       9-119.6539      10-119.6539
      11-119.6539      12-119.6539      13-121.0572      14-121.2934      15-121.2934
      16-121.0572      17-121.2934      18-121.0572      19-121.0572      20-121.2934
      21 -81.7874      22 -82.0294      23 -82.0294      24 -81.7874      25 -81.4095
      26 -81.4095      27 -81.6225      28 -81.6225      29-102.5451      30-102.4491
      31-102.4491      32-102.5451      33 -98.8773      34 -98.8773      35 -98.8571
      36 -98.8571
```

| Site | Energy at the core (eV) | Below the element's mean (eV) | Madelung potential of the Bader charges (V) | Of the nominal charges (V) |
| --- | --- | --- | --- | --- |
| K1 | -81.787 | +0.08 | -8.02 | -12.40 |
| K2 | -82.029 | +0.32 | -7.67 | -11.52 |
| K3 | -81.409 | -0.30 | -8.21 | -11.47 |
| K4 | -81.623 | -0.09 | -7.68 | -10.90 |
| Cr1 | -102.545 | +0.05 | -23.64 | -59.86 |
| Cr2 | -102.449 | -0.05 | -24.45 | -60.70 |
| Pd1 | -98.877 | +0.01 | -12.59 | -26.45 |
| Pd2 | -98.857 | -0.01 | -12.52 | -26.48 |
| O1 | -120.933 | +0.21 | +12.98 | +30.14 |
| O2 | -120.694 | -0.02 | +12.32 | +28.81 |
| O3 | -120.700 | -0.02 | +11.89 | +29.61 |
| O4 | -120.849 | +0.13 | +12.80 | +30.22 |
| O5 | -119.654 | -1.06 | +8.57 | +14.90 |
| O6 | -121.057 | +0.34 | +12.11 | +30.58 |
| O7 | -121.293 | +0.57 | +12.38 | +31.06 |

The Madelung potentials are Ewald sums over point charges at the other nuclei. A higher one binds electrons more tightly, but it leaves out the atom's own charge and the shapes of its neighbours, so it need not follow small shifts. Their energy, E = ½ Σ qV, is -7.30 eV per atom with the Bader charges and -39.42 with the nominal ones.
